# Permittivity and Born charges: K3CrB2O6, polymorph S2

The nominal charges in K3CrB2O6 are K +1, Cr +3, B +3 and O -2.

## The electrons' response

A steady field polarises the electrons while the nuclei stay where they are. Density-functional perturbation theory gives that response, local fields included, here in HSE06 in our DFT code, starting from a mesh of 3×3×2 k-points. The cell is the one that was relaxed for the vibrations, in r²SCAN+rVV10 with a Hubbard U of 3.67 eV on Cr, and the axes are its Cartesian ones. The gap in this run is 5.22 eV.

It printed the following, with the sites numbered from 0 in the order B1, B2, B3, B4, O1, O2, O3, O4, O5, O6, O7, O8, O9, O10, O11, O12, K1, K2, K3, K4, K5, K6, Cr1, Cr2.

```
  ε∞ (high-frequency dielectric tensor):
        2.550168    -0.000000     0.010586
       -0.000000     2.981416     0.000000
        0.010586     0.000000     2.642815
  Born effective charges Z* (e; rows j = field, columns β = displacement):
    site 0:
         1.39868   -0.48546    0.42390
        -0.11739    2.96542    0.95787
         0.59340    1.16093    1.44870
    site 1:
         1.39868    0.48546    0.42390
         0.11739    2.96542   -0.95787
         0.59340   -1.16093    1.44870
    site 2:
         1.65216    0.68913   -0.28205
         0.50216    2.80920    0.88191
        -0.27885    1.21430    1.22995
    site 3:
         1.65216   -0.68913   -0.28205
        -0.50216    2.80920   -0.88191
        -0.27885   -1.21430    1.22995
    site 4:
        -1.49674   -0.34462   -0.29755
        -0.27620   -1.94036    0.42535
        -0.30945    0.41340   -1.63045
    site 5:
        -1.72809   -0.27699   -0.22352
        -0.24232   -1.81684    0.50612
        -0.29305    0.41156   -1.48704
    site 6:
        -1.19655    0.41296    0.30606
         0.28404   -2.78421   -0.87180
         0.26292   -1.03253   -1.61004
    site 7:
        -1.19655   -0.41296    0.30606
        -0.28404   -2.78421    0.87180
         0.26292    1.03253   -1.61004
    site 8:
        -1.72809    0.27699   -0.22352
         0.24232   -1.81684   -0.50612
        -0.29305   -0.41156   -1.48704
    site 9:
        -1.49674    0.34462   -0.29755
         0.27620   -1.94036   -0.42535
        -0.30945   -0.41340   -1.63045
    site 10:
        -1.72178    0.23444    0.29652
         0.16248   -1.93990    0.36557
         0.21128    0.42205   -1.25645
    site 11:
        -1.61349    0.25501    0.22869
         0.27615   -1.96038    0.33800
         0.31998    0.37855   -1.40693
    site 12:
        -1.24619   -0.47006   -0.44249
        -0.43447   -2.50665   -0.86058
        -0.47176   -0.92793   -1.84438
    site 13:
        -1.24619    0.47006   -0.44249
         0.43447   -2.50665    0.86058
        -0.47176    0.92793   -1.84438
    site 14:
        -1.61349   -0.25501    0.22869
        -0.27615   -1.96038   -0.33800
         0.31998   -0.37855   -1.40693
    site 15:
        -1.72178   -0.23444    0.29652
        -0.16248   -1.93990   -0.36557
         0.21128   -0.42205   -1.25645
    site 16:
         1.22646    0.07755   -0.14811
         0.06780    1.11940   -0.02334
        -0.11861   -0.01626    1.29074
    site 17:
         1.28790    0.09979    0.13039
         0.09293    1.11470    0.04300
         0.09904    0.06368    1.22776
    site 18:
         1.28790   -0.09979    0.13039
        -0.09293    1.11470   -0.04300
         0.09904   -0.06368    1.22776
    site 19:
         1.40607   -0.03953   -0.00981
         0.02279    1.14408    0.06611
        -0.00958    0.06899    1.12345
    site 20:
         1.22646   -0.07755   -0.14811
        -0.06780    1.11940    0.02334
        -0.11861    0.01626    1.29074
    site 21:
         1.40607    0.03953   -0.00981
        -0.02279    1.14408   -0.06611
        -0.00958   -0.06899    1.12345
    site 22:
         2.03157   -0.07428    0.01797
        -0.23158    3.79555   -0.24033
        -0.00532   -0.03296    2.91470
    site 23:
         2.03157    0.07428    0.01797
         0.23158    3.79555    0.24033
        -0.00532    0.03296    2.91470
  Z* charge neutrality: 6.151e-4 e pre-enforcement
```

The principal values of the electronic permittivity ε∞ are 2.549, 2.644 and 2.981, with a mean of 2.725. Their square roots, 1.597, 1.626 and 1.727, are the refractive indices well below the gap and above the vibrations.

The log of the vibrations tells of the spins and the U.

With spin, this code has no perturbation theory for an electric field in r²SCAN, so that is in the hybrid HSE06, without a U, on the same structure and in the same spin order.

## Born charges

A Born charge Z*(αβ) is the dipole along α that appears for each Å that the atom moves along β, which is also the force along β in a field along α. The charges have to sum to zero over the cell. Our DFT code's raw ones missed that by 0.00062 e, which it took off itself. The printed tensors come to the following in e, for one atom of each site:

| Site | Atoms | Mean | Principal values of the symmetric part |
| --- | --- | --- | --- |
| B1 | 2 | 1.938 | 0.51 1.79 3.51 |
| B3 | 2 | 1.897 | 0.47 1.79 3.43 |
| O1 | 2 | -1.689 | -2.24 -1.84 -0.98 |
| O2 | 2 | -1.677 | -2.15 -1.89 -0.99 |
| O3 | 2 | -1.864 | -3.40 -1.17 -1.01 |
| O7 | 2 | -1.639 | -2.14 -1.83 -0.95 |
| O8 | 2 | -1.660 | -2.17 -1.80 -1.01 |
| O9 | 2 | -1.866 | -3.32 -1.28 -1.00 |
| K1 | 2 | 1.212 | 1.07 1.16 1.41 |
| K2 | 2 | 1.210 | 1.07 1.14 1.42 |
| K4 | 2 | 1.225 | 1.07 1.20 1.41 |
| Cr1 | 2 | 2.914 | 2.02 2.89 3.83 |

The mean Born charges are +1.92 on B (nominally +3), -1.73 on O (nominally -2), +1.22 on K (nominally +1) and +2.91 on Cr (nominally +3). A Born charge differs from the ion's own charge because electrons shift along the bonds as their lengths change. The nominal charges are only those assumed for the formula, and needn't be the ions' own.

## The lattice's part

In a slow field the ions move too, along the modes that were calculated for the vibrations at Γ. A mode with the mass-weighted eigenvector e has the dipole p(α) = Σ Z*(αβ) e(β)/√m, summed over the atoms, and adds 4π(e²/4πε₀) p(α) p(β)/(V ω²) to the permittivity, where e²/4πε₀ = 14.400 eV Å.

For the mode that adds most, at 85 cm⁻¹ (A′), |p|² is 0.07748 e²/amu, ω² is 0.02668 eV/Å²/amu and V is 320.71 Å³. So it adds 4π × 14.400 × 0.07748/(320.71 × 0.02668) = 1.639 to the trace, or 0.546 to the mean. All the real modes that carry a dipole follow.

| cm⁻¹ | Symmetry | Dipole p (e/√amu) | Δε xx | yy | zz | yz | xz | xy | Mean |
| --- | --- | --- | --- | --- | --- | --- | --- | --- | --- |
| 60.3 | A′ | 0.0047 0.0000 -0.1782 | 0.001 | 0.000 | 1.337 | 0.000 | -0.036 | 0.000 | 0.446 |
| 69.0 | A″ | 0.0000 -0.1296 0.0000 | 0.000 | 0.541 | 0.000 | 0.000 | 0.000 | 0.000 | 0.180 |
| 85.2 | A′ | -0.2645 0.0000 -0.0868 | 1.479 | 0.000 | 0.159 | 0.000 | 0.486 | 0.000 | 0.546 |
| 97.8 | A″ | 0.0000 -0.1230 0.0000 | 0.000 | 0.243 | 0.000 | 0.000 | 0.000 | 0.000 | 0.081 |
| 104.6 | A″ | 0.0000 0.0179 0.0000 | 0.000 | 0.005 | 0.000 | 0.000 | 0.000 | 0.000 | 0.002 |
| 105.1 | A′ | -0.0754 0.0000 0.1471 | 0.079 | 0.000 | 0.301 | 0.000 | -0.154 | 0.000 | 0.127 |
| 111.0 | A″ | 0.0000 0.0123 0.0000 | 0.000 | 0.002 | 0.000 | 0.000 | 0.000 | 0.000 | 0.001 |
| 128.8 | A″ | 0.0000 0.0363 0.0000 | 0.000 | 0.012 | 0.000 | 0.000 | 0.000 | 0.000 | 0.004 |
| 135.1 | A′ | 0.1266 0.0000 -0.0434 | 0.135 | 0.000 | 0.016 | 0.000 | -0.046 | 0.000 | 0.050 |
| 144.0 | A″ | 0.0000 -0.2880 0.0000 | 0.000 | 0.614 | 0.000 | 0.000 | 0.000 | 0.000 | 0.205 |
| 145.2 | A′ | -0.0082 0.0000 -0.1108 | 0.000 | 0.000 | 0.089 | 0.000 | 0.007 | 0.000 | 0.030 |
| 147.2 | A″ | 0.0000 0.1255 0.0000 | 0.000 | 0.112 | 0.000 | 0.000 | 0.000 | 0.000 | 0.037 |
| 153.7 | A′ | 0.0313 0.0000 -0.0058 | 0.006 | 0.000 | 0.000 | 0.000 | -0.001 | 0.000 | 0.002 |
| 155.9 | A″ | 0.0000 -0.2058 0.0000 | 0.000 | 0.267 | 0.000 | 0.000 | 0.000 | 0.000 | 0.089 |
| 159.4 | A′ | 0.1116 0.0000 -0.0715 | 0.075 | 0.000 | 0.031 | 0.000 | -0.048 | 0.000 | 0.035 |
| 170.3 | A″ | 0.0000 0.0797 0.0000 | 0.000 | 0.034 | 0.000 | 0.000 | 0.000 | 0.000 | 0.011 |
| 178.4 | A′ | 0.1023 0.0000 0.0334 | 0.050 | 0.000 | 0.005 | 0.000 | 0.016 | 0.000 | 0.019 |
| 183.5 | A″ | 0.0000 -0.1852 0.0000 | 0.000 | 0.156 | 0.000 | 0.000 | 0.000 | 0.000 | 0.052 |
| 187.4 | A′ | 0.3289 0.0000 0.0109 | 0.473 | 0.000 | 0.001 | 0.000 | 0.016 | 0.000 | 0.158 |
| 192.3 | A″ | 0.0000 -0.0108 0.0000 | 0.000 | 0.000 | 0.000 | 0.000 | 0.000 | 0.000 | 0.000 |
| 199.4 | A′ | 0.0363 0.0000 -0.4850 | 0.005 | 0.000 | 0.907 | 0.000 | -0.068 | 0.000 | 0.304 |
| 206.9 | A″ | 0.0000 -0.0850 0.0000 | 0.000 | 0.026 | 0.000 | 0.000 | 0.000 | 0.000 | 0.009 |
| 207.3 | A′ | -0.4679 0.0000 0.0305 | 0.782 | 0.000 | 0.003 | 0.000 | -0.051 | 0.000 | 0.262 |
| 213.2 | A′ | -0.1590 0.0000 0.0506 | 0.085 | 0.000 | 0.009 | 0.000 | -0.027 | 0.000 | 0.031 |
| 223.9 | A″ | 0.0000 0.0232 0.0000 | 0.000 | 0.002 | 0.000 | 0.000 | 0.000 | 0.000 | 0.001 |
| 245.5 | A′ | 0.0539 0.0000 0.0611 | 0.007 | 0.000 | 0.010 | 0.000 | 0.008 | 0.000 | 0.006 |
| 250.4 | A″ | 0.0000 -0.0660 0.0000 | 0.000 | 0.011 | 0.000 | 0.000 | 0.000 | 0.000 | 0.004 |
| 255.0 | A′ | -0.0707 0.0000 -0.2516 | 0.012 | 0.000 | 0.149 | 0.000 | 0.042 | 0.000 | 0.054 |
| 269.5 | A″ | 0.0000 -0.1622 0.0000 | 0.000 | 0.056 | 0.000 | 0.000 | 0.000 | 0.000 | 0.019 |
| 281.6 | A″ | 0.0000 0.2619 0.0000 | 0.000 | 0.133 | 0.000 | 0.000 | 0.000 | 0.000 | 0.044 |
| 282.8 | A′ | -0.0244 0.0000 0.2327 | 0.001 | 0.000 | 0.104 | 0.000 | -0.011 | 0.000 | 0.035 |
| 292.0 | A″ | 0.0000 -0.0541 0.0000 | 0.000 | 0.005 | 0.000 | 0.000 | 0.000 | 0.000 | 0.002 |
| 314.9 | A″ | 0.0000 0.0422 0.0000 | 0.000 | 0.003 | 0.000 | 0.000 | 0.000 | 0.000 | 0.001 |
| 319.2 | A′ | 0.2615 0.0000 0.1373 | 0.103 | 0.000 | 0.028 | 0.000 | 0.054 | 0.000 | 0.044 |
| 323.9 | A′ | 0.0236 0.0000 0.0857 | 0.001 | 0.000 | 0.011 | 0.000 | 0.003 | 0.000 | 0.004 |
| 342.0 | A″ | 0.0000 0.0354 0.0000 | 0.000 | 0.002 | 0.000 | 0.000 | 0.000 | 0.000 | 0.001 |
| 347.3 | A′ | -0.0456 0.0000 -0.0139 | 0.003 | 0.000 | 0.000 | 0.000 | 0.001 | 0.000 | 0.001 |
| 357.0 | A′ | 0.1910 0.0000 0.1835 | 0.044 | 0.000 | 0.041 | 0.000 | 0.042 | 0.000 | 0.028 |
| 374.9 | A′ | -0.5548 0.0000 0.1087 | 0.336 | 0.000 | 0.013 | 0.000 | -0.066 | 0.000 | 0.116 |
| 392.8 | A″ | 0.0000 -0.0173 0.0000 | 0.000 | 0.000 | 0.000 | 0.000 | 0.000 | 0.000 | 0.000 |
| 403.7 | A″ | 0.0000 -0.1651 0.0000 | 0.000 | 0.026 | 0.000 | 0.000 | 0.000 | 0.000 | 0.009 |
| 417.3 | A′ | 0.0401 0.0000 0.9218 | 0.001 | 0.000 | 0.749 | 0.000 | 0.033 | 0.000 | 0.250 |
| 424.4 | A″ | 0.0000 0.1875 0.0000 | 0.000 | 0.030 | 0.000 | 0.000 | 0.000 | 0.000 | 0.010 |
| 433.8 | A′ | 0.2000 0.0000 -0.1026 | 0.033 | 0.000 | 0.009 | 0.000 | -0.017 | 0.000 | 0.014 |
| 440.5 | A″ | 0.0000 1.3976 0.0000 | 0.000 | 1.544 | 0.000 | 0.000 | 0.000 | 0.000 | 0.515 |
| 558.9 | A′ | 0.3177 0.0000 -0.0985 | 0.050 | 0.000 | 0.005 | 0.000 | -0.015 | 0.000 | 0.018 |
| 561.4 | A″ | 0.0000 -0.0624 0.0000 | 0.000 | 0.002 | 0.000 | 0.000 | 0.000 | 0.000 | 0.001 |
| 563.3 | A′ | -0.0947 0.0000 -0.1657 | 0.004 | 0.000 | 0.013 | 0.000 | 0.008 | 0.000 | 0.006 |
| 565.2 | A″ | 0.0000 -0.1163 0.0000 | 0.000 | 0.007 | 0.000 | 0.000 | 0.000 | 0.000 | 0.002 |
| 657.8 | A″ | 0.0000 0.4309 0.0000 | 0.000 | 0.066 | 0.000 | 0.000 | 0.000 | 0.000 | 0.022 |
| 669.7 | A′ | -0.0040 0.0000 0.0362 | 0.000 | 0.000 | 0.000 | 0.000 | 0.000 | 0.000 | 0.000 |
| 674.0 | A″ | 0.0000 -0.1043 0.0000 | 0.000 | 0.004 | 0.000 | 0.000 | 0.000 | 0.000 | 0.001 |
| 693.1 | A′ | -0.1127 0.0000 -0.2506 | 0.004 | 0.000 | 0.020 | 0.000 | 0.009 | 0.000 | 0.008 |
| 726.6 | A′ | -0.2446 0.0000 0.4858 | 0.017 | 0.000 | 0.069 | 0.000 | -0.035 | 0.000 | 0.029 |
| 740.6 | A′ | 0.2227 0.0000 0.4062 | 0.014 | 0.000 | 0.046 | 0.000 | 0.025 | 0.000 | 0.020 |
| 756.3 | A″ | 0.0000 -0.1956 0.0000 | 0.000 | 0.010 | 0.000 | 0.000 | 0.000 | 0.000 | 0.003 |
| 766.8 | A″ | 0.0000 -0.2274 0.0000 | 0.000 | 0.013 | 0.000 | 0.000 | 0.000 | 0.000 | 0.004 |
| 916.3 | A″ | 0.0000 0.0937 0.0000 | 0.000 | 0.002 | 0.000 | 0.000 | 0.000 | 0.000 | 0.001 |
| 919.3 | A′ | 0.0184 0.0000 -0.1059 | 0.000 | 0.000 | 0.002 | 0.000 | 0.000 | 0.000 | 0.001 |
| 923.3 | A′ | -0.1003 0.0000 -0.0354 | 0.002 | 0.000 | 0.000 | 0.000 | 0.001 | 0.000 | 0.001 |
| 923.4 | A″ | 0.0000 -0.0479 0.0000 | 0.000 | 0.000 | 0.000 | 0.000 | 0.000 | 0.000 | 0.000 |
| 1164.2 | A″ | 0.0000 0.4526 0.0000 | 0.000 | 0.023 | 0.000 | 0.000 | 0.000 | 0.000 | 0.008 |
| 1168.9 | A′ | -1.0359 0.0000 -0.4432 | 0.121 | 0.000 | 0.022 | 0.000 | 0.052 | 0.000 | 0.048 |
| 1181.1 | A″ | 0.0000 0.0372 0.0000 | 0.000 | 0.000 | 0.000 | 0.000 | 0.000 | 0.000 | 0.000 |
| 1185.8 | A′ | 0.9234 0.0000 -0.6253 | 0.093 | 0.000 | 0.043 | 0.000 | -0.063 | 0.000 | 0.045 |
| 1310.9 | A′ | -0.4595 0.0000 -0.3162 | 0.019 | 0.000 | 0.009 | 0.000 | 0.013 | 0.000 | 0.009 |
| 1311.8 | A′ | -0.1974 0.0000 -1.2057 | 0.003 | 0.000 | 0.130 | 0.000 | 0.021 | 0.000 | 0.044 |
| 1315.0 | A″ | 0.0000 2.2904 0.0000 | 0.000 | 0.465 | 0.000 | 0.000 | 0.000 | 0.000 | 0.155 |
| 1411.1 | A″ | 0.0000 0.1331 0.0000 | 0.000 | 0.001 | 0.000 | 0.000 | 0.000 | 0.000 | 0.000 |

With ε∞, the static permittivity is:

```
6.590  0.000  0.208
0.000  7.397  0.000
0.208  0.000  6.973
```

Its principal values are 6.50, 7.06 and 7.40, with a mean of 6.99, of which the lattice gives 61%. It is the value at fixed cell shape, harmonic and at 0 K.

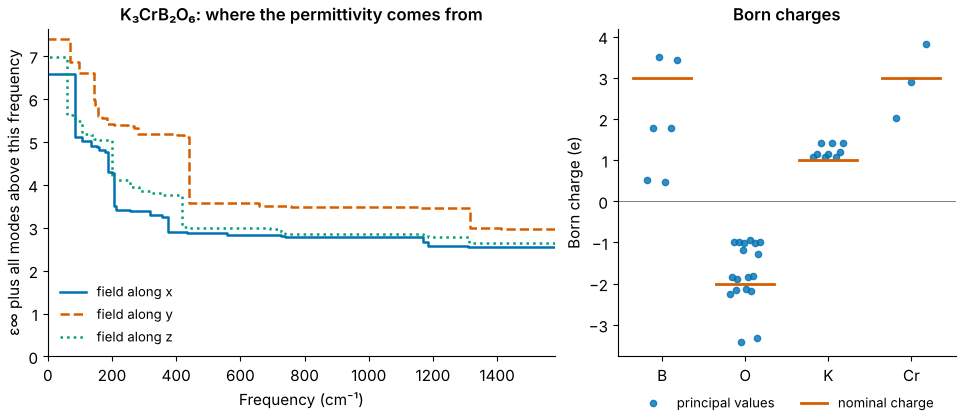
Left: the diagonal entries of the permittivity of polymorph S2 of K3CrB2O6, as ε∞ plus what each real polar mode adds, summed from the highest mode down, so that they reach the static values at zero frequency. Right: the three principal values of the Born charge of each site, by element.

## Longitudinal modes

A long longitudinal wave of polarisation carries its own field, which stiffens it. For a wave along the unit vector q, the dynamical matrix gains 4π(e²/4πε₀) (q·p)(q·p)′/(V q·ε∞·q) between any two polar modes. The table has the polar modes' frequencies in cm⁻¹, in order, without that field and for waves along each axis. A row needn't be one mode throughout, since the field mixes them.

| No field | q along x | q along y | q along z |
| --- | --- | --- | --- |
| 60.3 | 60.4 | 60.3 | 66.5 |
| 69.0 | 69.0 | 71.4 | 69.0 |
| 85.2 | 94.9 | 85.2 | 86.5 |
| 97.8 | 97.8 | 99.4 | 97.8 |
| 104.6 | 104.6 | 104.7 | 104.6 |
| 105.1 | 106.4 | 105.1 | 108.2 |
| 111.0 | 111.0 | 111.0 | 111.0 |
| 128.8 | 128.8 | 128.9 | 128.8 |
| 135.1 | 136.8 | 135.1 | 135.3 |
| 144.0 | 144.0 | 145.2 | 144.0 |
| 145.2 | 145.2 | 146.4 | 146.3 |
| 147.2 | 147.2 | 150.2 | 147.2 |
| 153.7 | 153.7 | 153.7 | 153.7 |
| 155.9 | 155.9 | 159.4 | 155.9 |
| 159.4 | 160.3 | 161.5 | 159.8 |
| 170.3 | 170.3 | 171.1 | 170.3 |
| 178.4 | 178.8 | 178.4 | 178.4 |
| 183.5 | 183.5 | 187.0 | 183.5 |
| 187.4 | 192.3 | 187.4 | 187.4 |
| 192.3 | 192.3 | 192.3 | 192.3 |
| 199.4 | 199.5 | 199.4 | 206.9 |
| 206.9 | 206.9 | 207.3 | 207.2 |
| 207.3 | 212.6 | 207.5 | 212.8 |
| 213.2 | 223.9 | 213.2 | 218.5 |
| 223.9 | 237.8 | 223.9 | 223.9 |
| 245.5 | 246.5 | 245.5 | 245.8 |
| 250.4 | 250.4 | 250.6 | 250.4 |
| 255.0 | 256.2 | 255.0 | 260.3 |
| 269.5 | 269.5 | 270.5 | 269.5 |
| 281.6 | 281.6 | 282.8 | 281.6 |
| 282.8 | 282.9 | 285.0 | 287.3 |
| 292.0 | 292.0 | 292.2 | 292.0 |
| 314.9 | 314.9 | 314.9 | 314.9 |
| 319.2 | 323.5 | 319.2 | 320.2 |
| 323.9 | 324.3 | 323.9 | 324.5 |
| 342.0 | 342.0 | 342.0 | 342.0 |
| 347.3 | 347.4 | 347.3 | 347.3 |
| 357.0 | 358.4 | 357.0 | 358.4 |
| 374.9 | 392.8 | 374.9 | 375.3 |
| 392.8 | 401.4 | 392.8 | 392.8 |
| 403.7 | 403.7 | 404.1 | 403.7 |
| 417.3 | 417.5 | 417.3 | 424.4 |
| 424.4 | 424.4 | 424.7 | 433.5 |
| 433.8 | 438.7 | 433.8 | 440.5 |
| 440.5 | 440.5 | 527.3 | 472.7 |
| 558.9 | 561.4 | 558.9 | 559.4 |
| 561.4 | 562.5 | 561.7 | 561.4 |
| 563.3 | 565.2 | 563.3 | 565.2 |
| 565.2 | 566.2 | 566.7 | 565.4 |
| 657.8 | 657.8 | 666.3 | 657.8 |
| 669.7 | 669.7 | 669.7 | 669.7 |
| 674.0 | 674.0 | 675.1 | 674.0 |
| 693.1 | 693.6 | 693.1 | 695.1 |
| 726.6 | 728.8 | 726.6 | 732.4 |
| 740.6 | 743.0 | 740.6 | 752.7 |
| 756.3 | 756.3 | 757.5 | 756.3 |
| 766.8 | 766.8 | 769.0 | 766.8 |
| 916.3 | 916.3 | 916.6 | 916.3 |
| 919.3 | 919.3 | 919.3 | 919.7 |
| 923.3 | 923.4 | 923.3 | 923.4 |
| 923.4 | 923.6 | 923.5 | 923.4 |
| 1164.2 | 1164.2 | 1167.0 | 1164.2 |
| 1168.9 | 1176.9 | 1168.9 | 1171.5 |
| 1181.1 | 1181.1 | 1181.1 | 1181.1 |
| 1185.8 | 1225.3 | 1185.8 | 1195.0 |
| 1310.9 | 1311.6 | 1310.9 | 1310.9 |
| 1311.8 | 1315.0 | 1311.8 | 1315.0 |
| 1315.0 | 1320.1 | 1408.9 | 1351.5 |
| 1411.1 | 1411.1 | 1426.0 | 1411.1 |

The Lyddane–Sachs–Teller relation checks the bookkeeping: the product of the squared frequencies with the field, over that without it, has to equal ε(0)/ε∞ along q. Along x the product is 2.584, and 6.590/2.550 = 2.584. Along y the product is 2.481, and 7.397/2.981 = 2.481. Along z the product is 2.639, and 6.973/2.643 = 2.639.

Over all directions the highest polar vibration reaches 1426 cm⁻¹, against 1411 without the field.

## Error bars

The response was calculated again on the same structure on a mesh of 4×4×3, to see how much rests on the k-points. That run printed:

```
  ε∞ (high-frequency dielectric tensor):
        2.552067    -0.000000     0.010390
       -0.000000     2.983003     0.000000
        0.010390     0.000000     2.643599
  Born effective charges Z* (e; rows j = field, columns β = displacement):
    site 0:
         1.39848   -0.48544    0.42390
        -0.11731    2.96540    0.95787
         0.59347    1.16097    1.44867
    site 1:
         1.39848    0.48544    0.42390
         0.11731    2.96540   -0.95787
         0.59347   -1.16097    1.44867
    site 2:
         1.65202    0.68912   -0.28205
         0.50218    2.80915    0.88190
        -0.27884    1.21432    1.22989
    site 3:
         1.65202   -0.68912   -0.28205
        -0.50218    2.80915   -0.88190
        -0.27884   -1.21432    1.22989
    site 4:
        -1.49668   -0.34467   -0.29751
        -0.27620   -1.94036    0.42536
        -0.30948    0.41341   -1.63038
    site 5:
        -1.72803   -0.27696   -0.22354
        -0.24229   -1.81682    0.50610
        -0.29306    0.41157   -1.48702
    site 6:
        -1.19645    0.41285    0.30610
         0.28398   -2.78413   -0.87180
         0.26289   -1.03250   -1.61005
    site 7:
        -1.19645   -0.41285    0.30610
        -0.28398   -2.78413    0.87180
         0.26289    1.03250   -1.61005
    site 8:
        -1.72803    0.27696   -0.22354
         0.24229   -1.81682   -0.50610
        -0.29306   -0.41157   -1.48702
    site 9:
        -1.49668    0.34467   -0.29751
         0.27620   -1.94036   -0.42536
        -0.30948   -0.41341   -1.63038
    site 10:
        -1.72173    0.23443    0.29652
         0.16250   -1.93988    0.36554
         0.21124    0.42207   -1.25640
    site 11:
        -1.61345    0.25501    0.22867
         0.27615   -1.96034    0.33798
         0.31996    0.37854   -1.40689
    site 12:
        -1.24609   -0.47001   -0.44248
        -0.43445   -2.50663   -0.86061
        -0.47175   -0.92790   -1.84436
    site 13:
        -1.24609    0.47001   -0.44248
         0.43445   -2.50663    0.86061
        -0.47175    0.92790   -1.84436
    site 14:
        -1.61345   -0.25501    0.22867
        -0.27615   -1.96034   -0.33798
         0.31996   -0.37854   -1.40689
    site 15:
        -1.72173   -0.23443    0.29652
        -0.16250   -1.93988   -0.36554
         0.21124   -0.42207   -1.25640
    site 16:
         1.22651    0.07756   -0.14811
         0.06780    1.11942   -0.02336
        -0.11860   -0.01626    1.29072
    site 17:
         1.28797    0.09982    0.13036
         0.09292    1.11469    0.04304
         0.09902    0.06369    1.22775
    site 18:
         1.28797   -0.09982    0.13036
        -0.09292    1.11469   -0.04304
         0.09902   -0.06369    1.22775
    site 19:
         1.40611   -0.03955   -0.00981
         0.02284    1.14410    0.06612
        -0.00959    0.06900    1.12345
    site 20:
         1.22651   -0.07756   -0.14811
        -0.06780    1.11942    0.02336
        -0.11860    0.01626    1.29072
    site 21:
         1.40611    0.03955   -0.00981
        -0.02284    1.14410   -0.06612
        -0.00959   -0.06900    1.12345
    site 22:
         2.03133   -0.07434    0.01796
        -0.23160    3.79541   -0.24038
        -0.00527   -0.03297    2.91463
    site 23:
         2.03133    0.07434    0.01796
         0.23160    3.79541    0.24038
        -0.00527    0.03297    2.91463
  Z* charge neutrality: 5.871e-4 e pre-enforcement
```

Its mean ε∞ is 2.7262, and its Born charges differ from the first run's by at most 0.001 e.

The mean of ε∞ is 2.72 ± 0.01. Worked out again, it changes by 0.001 with the field's response from the other k-mesh.

The mean static permittivity is 6.99 ± 0.04. Worked out again, it changes by 0.032 with every frequency raised by 0.15%, as the tests moved the first frozen mode, with its noise added in quadrature; by 0.001 with the field's response from the other k-mesh. In quadrature those give 0.032.

The error bars are numerical, and rounded up. They leave out the functional's own error, which is usually the larger, and all effects of temperature.

```
Our DFT code, HSE06 with spin, ε∞ and the Born charges: 24 atoms (Cc at rest), 3×3×2 k-points, 500 eV, 94 s on one NVIDIA H100 GPU
Our DFT code, HSE06 with spin, ε∞ and the Born charges on the finer mesh: 24 atoms (Cc at rest), 4×4×3 k-points, 500 eV, 4.1 min on one NVIDIA H100 GPU
```

## Limits

The static value is harmonic, at 0 K and fixed cell shape, and leaves out any conduction by ions or electrons.
